# Growing a film: the amorphous limit and substrates: ZrTa2In3F23, polymorph F2

The nominal charges in ZrTa2In3F23 are Zr +4, Ta +5, In +3 and F -1.

Five copies of S1, of 116 atoms each, were melted in the learned potential at 2500 K, which is superheated and no melting point, and held there for 8 ps. Each liquid was relaxed as it stood, and also cooled from 1875 to 500 K at 43 K/ps and then relaxed.

To melt it, the crystal was expanded and heated in steps. The slowest element's mean square displacement in each step, as the median of the five, and then in each held liquid over its second half:
```
1200 K  0.18 Å²
1600 K  0.57 Å²
2000 K  1.68 Å²
2500 K  5.37 Å²
in the liquids: 6.6 13.5 6.2 11.4 16.0 Å²
```

Energies in meV/atom at 0 K. Strongest Bragg peak (S1 has 0.36; above 0.5 not counted as a glass, a test that a recrystallised sample would pass here). Share of the nominal anions bonded to another one.
```
melt  quench   E - E(S1)  V/V(S1)  Bragg peak  paired anions
   1  at once      +58.7     1.03        0.12           0.00
   2  at once      +56.6     1.04        0.10           0.00
   3  at once      +53.0     1.07        0.11           0.00
   4  at once      +53.2     1.04        0.13           0.00  not fully relaxed
   5  at once      +77.1     1.13        0.10           0.00
   1  cooled       +52.1     1.20        0.10           0.00
   2  cooled       +48.5     1.16        0.15           0.00
   3  cooled       +49.6     1.21        0.12           0.00
   4  cooled       +59.8     1.29        0.12           0.00
   5  cooled       +50.3     1.17        0.14           0.00
at once: 5 glasses, lowest +53.0, mean +59.7, standard deviation 10.0
cooled: 5 glasses, lowest +48.5, mean +52.1, standard deviation 4.5
```

The samples are small and were cooled in picoseconds, so a real amorphous film would lie lower, and the limit is an upper bound. The standard deviation is between melts, and leaves out the error of the potential. Only lattices were compared, with nothing calculated of the interface or of reactions at it. Matches in large cells often arise by chance.

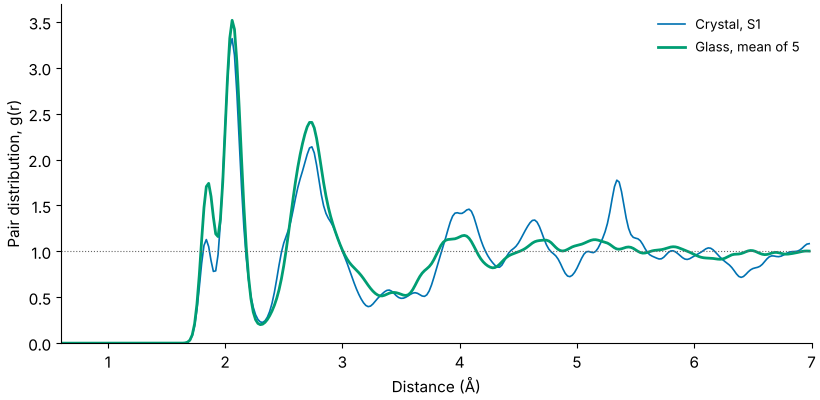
The pair distribution of all atoms in S1 and in the cooled glasses, broadened by 0.05 Å.

Each close polymorph's matches follow. Planes are indexed in the conventional cell on the first line, and a positive strain stretches the film.

```
F2: P1, a b c 5.247 9.759 16.033, angles 80.3 80.6 87.0, from DFT, at this ordering's positions with shared sites taken as one
substrate  face        film plane  cells, film:substrate  area (Å²)  film's strains (%)
SiC        (0 0 0 1)   (0 1 1)                      1:11       90.0  +2.11 -2.24
MgO        (1 1 1)     (0 1 0)                      1:11       83.5  +2.93 -2.28
substrates that match: 2 of 29
```

```
F1: P1, a b c 5.289 9.760 16.424, angles 100.8 98.7 94.7, from DFT, at this ordering's positions with shared sites taken as one
substrate  face        film plane  cells, film:substrate  area (Å²)  film's strains (%)
SiC        (0 0 0 1)   (0 1 -1)                     1:11       90.0  +1.75 -2.48
AlN        (0 0 0 1)   (0 1 -1)                     1:11       91.6  +2.66 -1.61
substrates that match: 2 of 29
```

```
S6: P1, a b c 5.301 9.882 15.904, angles 81.2 82.4 87.0, from DFT
substrate  face        film plane  cells, film:substrate  area (Å²)  film's strains (%)
SiC        (0 0 0 1)   (0 1 -1)                     1:13      106.4  +0.98 +0.44
AlN        (0 0 0 1)   (0 1 -1)                     1:13      108.3  +1.88 +1.33
substrates that match: 2 of 29
```

```
F3: P1, a b c 5.261 9.751 16.369, angles 88.3 86.0 86.5, from DFT, at this ordering's positions with shared sites taken as one
substrate  face        film plane  cells, film:substrate  area (Å²)  film's strains (%)
LaAlO3     (0 0 0 1)   (0 1 1)                       1:4       99.2  +2.31 -1.94
SiC        (0 0 0 1)   (0 1 1)                      1:12       98.2  +1.80 -2.43
MgO        (1 1 0)     (0 1 -1)                      1:8       99.2  +0.58 -2.55
AlN        (0 0 0 1)   (0 1 1)                      1:12      100.0  +2.71 -1.56
substrates that match: 4 of 29
```

```
S17: P1, a b c 5.551 9.145 16.180, angles 84.7 82.9 89.2, from DFT
substrate  face        film plane  cells, film:substrate  area (Å²)  film's strains (%)
SrTiO3     (0 0 1)     (0 1 -1)                      1:7      106.3  +1.71 -1.86
Pt         (1 1 1)     (0 1 -1)                     1:16      106.9  +1.90 -1.48
NaCl       (0 0 1)     (0 1 -1)                      1:7      107.9  +2.45 -1.15
substrates that match: 3 of 29
```

```
S13: P1, a b c 5.319 9.872 15.765, angles 81.3 82.9 87.0, from DFT
substrate  face        film plane  cells, film:substrate  area (Å²)  film's strains (%)
SiC        (0 0 0 1)   (0 1 -1)                     1:13      106.4  +1.73 -0.04
AlN        (0 0 0 1)   (0 1 -1)                     1:13      108.3  +2.64 +0.86
substrates that match: 2 of 29
```

```
S12: P1, a b c 5.348 9.803 15.892, angles 83.3 86.1 85.8, from DFT
substrates that match: 0 of 29
```

```
S18: P1, a b c 5.370 9.491 16.381, angles 98.5 97.1 91.7, from DFT
substrate  face        film plane  cells, film:substrate  area (Å²)  film's strains (%)
AlN        (0 0 0 1)   (0 0 1)                       1:6       50.0  +0.85 -2.73
CaF2       (1 1 0)     (0 0 1)                       2:5      103.6  +2.35 -0.68
Si         (1 1 0)     (0 0 1)                       2:5      104.4  +2.76 -0.28
GaP        (1 1 0)     (0 0 1)                       2:5      104.6  +2.85 -0.19
SiC        (0 0 0 1)   (0 1 1)                      1:13      106.4  +1.81 -2.87
substrates that match: 5 of 29
```

```
S34: P1, a b c 5.432 9.604 16.261, angles 79.6 82.5 86.6, from DFT
substrate  face        film plane  cells, film:substrate  area (Å²)  film's strains (%)
AlN        (0 0 0 1)   (0 1 -1)                     1:13      108.3  +0.05 -1.12
SiC        (0 0 0 1)   (0 1 -1)                     1:13      106.4  -0.83 -1.99
Pt         (1 1 1)     (0 1 1)                      1:14       93.6  +2.35 -2.46
substrates that match: 3 of 29
```

```
S66: P1, a b c 5.443 9.588 15.782, angles 81.9 82.8 84.5, from DFT
substrate  face        film plane  cells, film:substrate  area (Å²)  film's strains (%)
SrTiO3     (0 0 1)     (0 1 -1)                      1:7      106.3  +1.36 -0.54
GaP        (0 0 1)     (0 1 -1)                      1:7      103.5  +0.03 -1.84
Si         (0 0 1)     (0 1 -1)                      1:7      103.4  -0.06 -1.92
NaCl       (0 0 1)     (0 1 -1)                      1:7      107.9  +2.09 +0.19
Pt         (1 1 1)     (0 1 -1)                     1:16      106.9  +2.14 -0.72
CaF2       (0 0 1)     (0 1 -1)                      1:7      102.5  -0.46 -2.31
substrates that match: 6 of 29
```

```
S57: P1, a b c 5.343 9.601 16.208, angles 81.4 83.4 84.6, from DFT
substrate  face        film plane  cells, film:substrate  area (Å²)  film's strains (%)
SiC        (0 0 0 1)   (0 1 -1)                     1:13      106.4  +0.74 -0.40
AlN        (0 0 0 1)   (0 1 -1)                     1:13      108.3  +1.64 +0.49
CaF2       (0 0 1)     (0 0 1)                       2:7      102.5  +2.81 -2.35
substrates that match: 3 of 29
```

Those substrates' conventional cells, in Å, as relaxed in r²SCAN+rVV10:
```
SiC      P6_3mc    3.074 3.074 10.063
MgO      Fm-3m     4.187 4.187 4.187
AlN      P6_3mc    3.101 3.101 4.969
LaAlO3   R-3c      5.351 5.351 13.075
SrTiO3   Pm-3m     3.897 3.897 3.897
Pt       Fm-3m     3.929 3.929 3.929
NaCl     Fm-3m     5.551 5.551 5.551
CaF2     Fm-3m     5.413 5.413 5.413
Si       Fd-3m     5.434 5.434 5.434
GaP      F-43m     5.439 5.439 5.439
```
